# The electronic structure of Ba5Mg4Br18, state by state

The nominal charges in Ba5Mg4Br18 are Ba +2, Mg +2 and Br -1. A search with a learned interatomic potential found its low states, of which a few were chosen to stand for the rest. The states were relaxed in DFT (VASP 6.6.1, r²SCAN+rVV10, PAW, a cutoff of 600 eV, no spin-orbit coupling and no U), keeping their symmetry. They were picked by the potential's energies, as the lowest states of the close polymorphs and of some unlike ones, so some low states are left out. The relaxations used a coarser k-mesh than the final energies and bands. A structure is given by its space group, its conventional cell in Å and degrees, and one atom of each site, with its Wyckoff position and fractional coordinates. Wave vectors and meshes refer to the primitive cell that was calculated, which isn't always the one printed. An atom's neighbours are those within 1.2 times the distance of its nearest, with each distance scaled by the two atoms' covalent radii, and any within the sum of those radii.

S1, an ordered state, has 27 atoms in the cell that was calculated.
Its relaxation, from the learned potential's structure, with the volume in Å³/atom, the pressure in GPa, the largest force in eV/Å and the energy in meV/atom above the last step's:
31.429 +0.51 0.095 +0.78
32.061 +0.08 0.095 +0.66
31.779 +0.02 0.010 0.00
Relaxed:
P1; a 6.999, b 8.142, c 15.677, α 77.7, β 79.6, γ 89.7
Ba 0.951 0.006 0.061
Ba 0.524 0.501 0.083
Ba 0.601 0.837 0.731
Ba 0.173 0.340 0.739
Ba 0.779 0.766 0.399
Mg 0.057 0.666 0.898
Mg 0.707 0.299 0.558
Mg 0.259 0.227 0.439
Mg 0.402 0.035 0.233
Br 0.053 0.464 0.506
Br 0.073 0.610 0.066
Br 0.604 0.390 0.404
Br 0.725 0.824 0.931
Br 0.208 0.305 0.276
Br 0.620 0.760 0.208
Br 0.734 0.203 0.209
Br 0.537 0.584 0.599
Br 0.391 0.512 0.868
Br 0.117 0.833 0.240
Br 0.873 0.365 0.927
Br 0.045 0.722 0.726
Br 0.240 0.975 0.866
Br 0.368 0.932 0.409
Br 0.738 0.217 0.725
Br 0.398 0.134 0.061
Br 0.363 0.114 0.603
Br 0.888 0.029 0.519
Ba has 7 or 8 Br at 3.07–3.81 Å (uncounted ones from 3.90); Mg has 6 Br at 2.57–2.99 Å.
By those neighbours, the Ba polyhedra share corners and edges with one another and form a three-dimensional network; the Mg polyhedra share edges with one another and form isolated groups and chains. All the bonds between cations and anions together form a three-dimensional network.

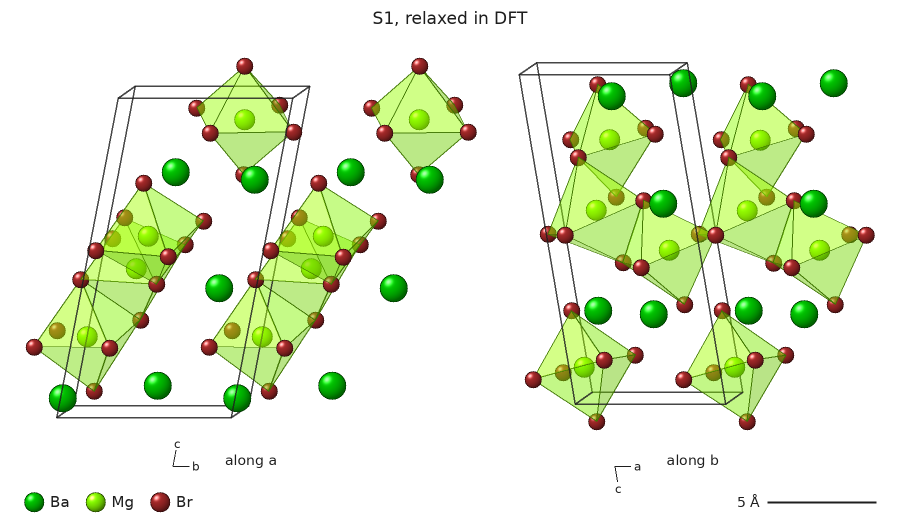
S1, relaxed in DFT, seen along a (left) and along b (right), with its conventional cell outlined. Polyhedra are drawn round Mg, and the bonds of Ba are left out.

Volume 31.78 Å³/atom. Energy 0.0 meV/atom above DFT's lowest, where the learned potential had 0.0 above its own lowest of these.
On the final k-mesh, 4×3×2, the largest force is 0.011 eV/Å.
The gap is 4.77 eV, and direct.
The valence top lies at Γ, and is 98% Br p. Its inverse masses along x, y and z are 1.71, 0.13 and 0.01 per electron mass.
The conduction bottom lies at Γ, and is 51% Br s, 26% Mg s, 8% Br p, 7% Ba s and 4% Ba d. Its inverse masses along x, y and z are 2.79, 2.80 and 2.69 per electron mass.
The relaxation and the bands in r²SCAN+rVV10 took 3491 s on 16 CPU cores (Intel(R) Xeon(R) Processor).
In our DFT code, on that code's own k-mesh, r²SCAN without rVV10 gives a gap of 4.87 eV and the hybrid with 30.6% exact exchange 6.79 eV. That share is 1/ε∞, with ε∞ = 3.27 from r²SCAN's linear response for this state. Adding the shift gives 6.68 eV.
The bands nearest the valence top, in eV from it:
Γ: -0.58 -0.53 -0.43 -0.36 -0.33 -0.30 -0.18 0.00 4.77 5.35 5.40 5.46 5.57 5.68 5.70 5.76
X: -0.56 -0.48 -0.44 -0.42 -0.35 -0.27 -0.23 -0.03 5.24 5.48 5.50 5.53 5.64 5.72 5.73 5.88
Y: -0.64 -0.63 -0.59 -0.53 -0.47 -0.38 -0.35 -0.22 5.07 5.17 5.38 5.41 5.45 5.52 5.60 5.73
Z: -0.58 -0.53 -0.50 -0.39 -0.36 -0.30 -0.21 0.00 5.04 5.30 5.37 5.44 5.47 5.60 5.65 5.73
R_2: -0.64 -0.60 -0.56 -0.52 -0.50 -0.46 -0.33 -0.23 4.97 5.35 5.43 5.55 5.66 5.75 5.82 5.88
T_2: -0.66 -0.61 -0.59 -0.53 -0.47 -0.37 -0.35 -0.22 5.10 5.22 5.37 5.41 5.48 5.57 5.61 5.68
U_2: -0.57 -0.51 -0.50 -0.40 -0.35 -0.26 -0.22 -0.04 5.22 5.47 5.50 5.55 5.67 5.70 5.78 5.80
V_2: -0.64 -0.62 -0.55 -0.53 -0.52 -0.47 -0.34 -0.22 4.98 5.33 5.47 5.57 5.64 5.71 5.84 5.87
0.2 of the way from Γ to X: -0.57 -0.53 -0.43 -0.39 -0.33 -0.30 -0.19 0.00 4.83 5.36 5.41 5.46 5.57 5.66 5.71 5.73
0.4 of the way from Γ to X: -0.56 -0.52 -0.45 -0.41 -0.34 -0.29 -0.20 -0.01 5.00 5.37 5.44 5.49 5.57 5.63 5.69 5.73
0.6 of the way from Γ to X: -0.58 -0.52 -0.45 -0.41 -0.35 -0.29 -0.22 -0.02 5.18 5.41 5.46 5.54 5.57 5.63 5.68 5.75
0.8 of the way from Γ to X: -0.57 -0.50 -0.44 -0.42 -0.35 -0.28 -0.23 -0.03 5.24 5.46 5.49 5.54 5.62 5.69 5.71 5.82
0.2 of the way from Y to Γ: -0.64 -0.61 -0.58 -0.51 -0.46 -0.37 -0.34 -0.22 5.07 5.19 5.37 5.43 5.47 5.55 5.63 5.74
0.4 of the way from Y to Γ: -0.61 -0.60 -0.55 -0.47 -0.45 -0.35 -0.29 -0.21 5.09 5.22 5.40 5.46 5.50 5.55 5.65 5.74
0.6 of the way from Y to Γ: -0.60 -0.56 -0.47 -0.44 -0.41 -0.34 -0.20 -0.16 5.04 5.26 5.34 5.47 5.53 5.58 5.65 5.73
0.8 of the way from Y to Γ: -0.59 -0.53 -0.43 -0.39 -0.35 -0.32 -0.19 -0.05 4.85 5.33 5.36 5.47 5.55 5.64 5.69 5.71
0.2 of the way from Γ to Z: -0.58 -0.53 -0.42 -0.37 -0.34 -0.30 -0.19 0.00 4.79 5.35 5.38 5.47 5.57 5.67 5.70 5.75
0.4 of the way from Γ to Z: -0.59 -0.53 -0.42 -0.39 -0.34 -0.30 -0.20 0.00 4.84 5.34 5.37 5.48 5.58 5.64 5.68 5.74
0.6 of the way from Γ to Z: -0.59 -0.53 -0.44 -0.40 -0.35 -0.30 -0.20 0.00 4.92 5.32 5.38 5.47 5.55 5.61 5.66 5.74
0.8 of the way from Γ to Z: -0.58 -0.53 -0.48 -0.40 -0.36 -0.30 -0.21 0.00 5.00 5.31 5.38 5.46 5.49 5.60 5.65 5.73
0.2 of the way from R_2 to Γ: -0.61 -0.59 -0.55 -0.53 -0.48 -0.43 -0.33 -0.22 4.98 5.36 5.43 5.52 5.66 5.71 5.79 5.82
0.4 of the way from R_2 to Γ: -0.59 -0.57 -0.55 -0.48 -0.44 -0.36 -0.28 -0.22 5.03 5.35 5.42 5.54 5.63 5.63 5.74 5.76
0.6 of the way from R_2 to Γ: -0.60 -0.56 -0.49 -0.43 -0.41 -0.34 -0.23 -0.15 5.11 5.31 5.39 5.49 5.56 5.61 5.66 5.74
0.8 of the way from R_2 to Γ: -0.58 -0.54 -0.42 -0.39 -0.36 -0.32 -0.21 -0.05 4.91 5.31 5.39 5.49 5.55 5.62 5.68 5.72
0.2 of the way from Γ to T_2: -0.58 -0.53 -0.43 -0.39 -0.35 -0.33 -0.19 -0.05 4.86 5.33 5.36 5.50 5.55 5.64 5.70 5.72
0.4 of the way from Γ to T_2: -0.60 -0.56 -0.48 -0.42 -0.40 -0.35 -0.21 -0.16 5.05 5.26 5.33 5.50 5.54 5.60 5.65 5.70
0.6 of the way from Γ to T_2: -0.62 -0.60 -0.54 -0.46 -0.43 -0.36 -0.29 -0.20 5.11 5.23 5.42 5.46 5.52 5.59 5.63 5.70
0.8 of the way from Γ to T_2: -0.65 -0.62 -0.58 -0.50 -0.46 -0.36 -0.34 -0.21 5.10 5.21 5.39 5.42 5.53 5.58 5.61 5.67
0.2 of the way from U_2 to Γ: -0.56 -0.53 -0.47 -0.40 -0.35 -0.27 -0.22 -0.03 5.22 5.46 5.50 5.55 5.66 5.68 5.74 5.80
0.4 of the way from U_2 to Γ: -0.56 -0.54 -0.43 -0.41 -0.36 -0.29 -0.22 -0.02 5.18 5.40 5.49 5.54 5.59 5.66 5.69 5.74
0.6 of the way from U_2 to Γ: -0.56 -0.53 -0.42 -0.40 -0.35 -0.30 -0.22 -0.01 5.01 5.36 5.45 5.49 5.57 5.67 5.69 5.72
0.8 of the way from U_2 to Γ: -0.57 -0.53 -0.42 -0.38 -0.34 -0.30 -0.20 0.00 4.84 5.36 5.40 5.46 5.58 5.67 5.71 5.74
0.2 of the way from Γ to V_2: -0.57 -0.52 -0.45 -0.42 -0.35 -0.32 -0.18 -0.06 4.91 5.33 5.40 5.48 5.54 5.68 5.71 5.72
0.4 of the way from Γ to V_2: -0.57 -0.54 -0.50 -0.45 -0.41 -0.33 -0.20 -0.17 5.10 5.33 5.42 5.48 5.54 5.63 5.72 5.75
0.6 of the way from Γ to V_2: -0.59 -0.57 -0.51 -0.50 -0.45 -0.36 -0.29 -0.21 5.09 5.24 5.46 5.54 5.60 5.67 5.70 5.84
0.8 of the way from Γ to V_2: -0.64 -0.57 -0.56 -0.53 -0.49 -0.43 -0.33 -0.22 5.01 5.28 5.49 5.55 5.58 5.75 5.78 5.82
The density of states per eV and atom, smeared by 0.1 eV, against the energy in eV from the valence top. An orbital's share counts only what lies in the atoms' spheres. Energies with no states are left out. Columns: total, Br p, Br d, Ba d, Ba f.
-3.8: 0.08 0.03 0.00 0.00 0.00
-3.6: 0.34 0.14 0.00 0.00 0.00
-3.4: 0.50 0.21 0.00 0.00 0.00
-3.2: 0.43 0.18 0.00 0.00 0.00
-3.0: 0.43 0.19 0.00 0.00 0.00
-2.8: 0.64 0.30 0.00 0.00 0.00
-2.6: 1.00 0.48 0.00 0.00 0.00
-2.4: 1.19 0.58 0.00 0.00 0.00
-2.2: 1.23 0.61 0.00 0.00 0.00
-2.0: 1.14 0.58 0.00 0.00 0.00
-1.8: 1.18 0.62 0.00 0.01 0.00
-1.6: 1.35 0.73 0.00 0.01 0.00
-1.4: 1.61 0.91 0.00 0.01 0.00
-1.2: 1.74 1.01 0.00 0.01 0.00
-1.0: 1.79 1.07 0.00 0.01 0.00
-0.8: 1.75 1.07 0.00 0.01 0.00
-0.6: 1.65 1.02 0.00 0.00 0.00
-0.4: 1.19 0.75 0.00 0.00 0.00
-0.2: 0.64 0.41 0.00 0.00 0.00
0.0: 0.12 0.07 0.00 0.00 0.00
0.2: 0.01 0.00 0.00 0.00 0.00
4.8: 0.02 0.00 0.00 0.00 0.00
5.0: 0.19 0.01 0.01 0.02 0.00
5.2: 0.34 0.01 0.01 0.05 0.00
5.4: 0.76 0.03 0.03 0.13 0.00
5.6: 1.07 0.04 0.04 0.19 0.00
5.8: 1.10 0.05 0.04 0.20 0.00
6.0: 1.08 0.05 0.04 0.19 0.00
6.2: 0.98 0.05 0.03 0.18 0.00
6.4: 0.96 0.06 0.03 0.17 0.00
6.6: 1.02 0.07 0.04 0.19 0.01
6.8: 1.04 0.08 0.04 0.20 0.01
7.0: 1.05 0.09 0.04 0.20 0.01
7.2: 0.87 0.08 0.04 0.16 0.01
7.4: 0.69 0.06 0.03 0.11 0.01
7.6: 0.62 0.05 0.03 0.07 0.01
7.8: 0.60 0.05 0.03 0.05 0.01
8.0: 0.70 0.05 0.04 0.05 0.02
8.2: 0.86 0.06 0.06 0.05 0.03
8.4: 0.78 0.06 0.06 0.04 0.04
8.6: 0.91 0.06 0.07 0.04 0.07
8.8: 1.03 0.07 0.08 0.04 0.10
9.0: 1.11 0.07 0.09 0.04 0.15
9.2: 1.26 0.08 0.10 0.05 0.21
9.4: 1.31 0.08 0.09 0.05 0.29

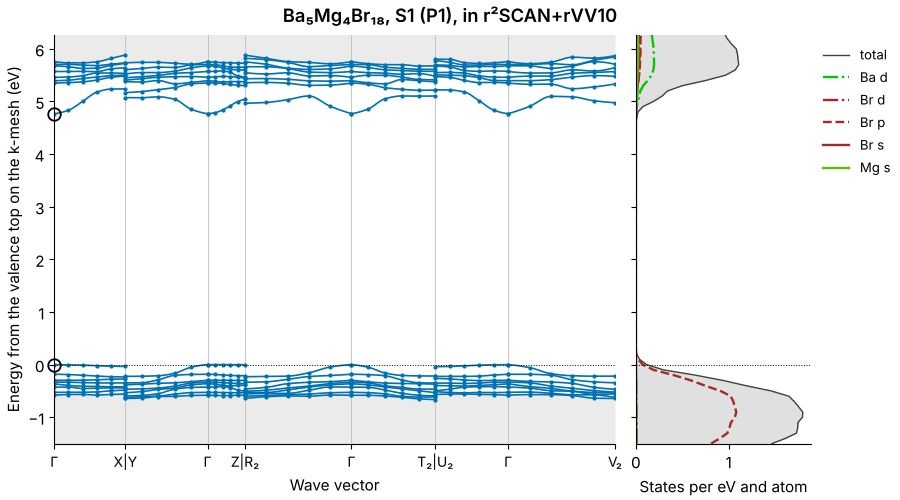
Bands and density of states of S1, in its cell of 27 atoms. The gap is 4.77 eV and direct. The valence top lies at Γ with most weight on Br p, and the conduction bottom at Γ with most on Br s. Dots are calculated levels and lines join them in order of energy; only 16 bands round the valence top were kept, and any others lie in the grey areas. Rings mark the band edges.

S19, an ordered state, has 54 atoms in the cell that was calculated.
Its relaxation, from the learned potential's structure, with the volume in Å³/atom, the pressure in GPa, the largest force in eV/Å and the energy in meV/atom above the last step's:
33.307 +0.41 0.012 +0.60
33.977 -0.15 0.015 +0.14
33.776 +0.01 0.001 0.00
Relaxed:
P4/nnc (origin choice 1); a 15.907, b 15.907, c 7.208, α 90.0, β 90.0, γ 90.0
Ba 2b 0.000 0.000 0.500
Ba 8j 0.000 0.326 0.500
Mg 8h 0.332 0.332 0.500
Br 16k 0.338 0.558 0.249
Br 16k 0.695 0.140 0.841
Br 4d 0.000 0.500 0.250
Ba has 8 Br at 3.27–3.35 Å; Mg has 4 Br at 2.51–2.52 Å.
By those neighbours, the Ba polyhedra share edges with one another and form a three-dimensional network; no two Mg share an anion. All the bonds between cations and anions together form a three-dimensional network.

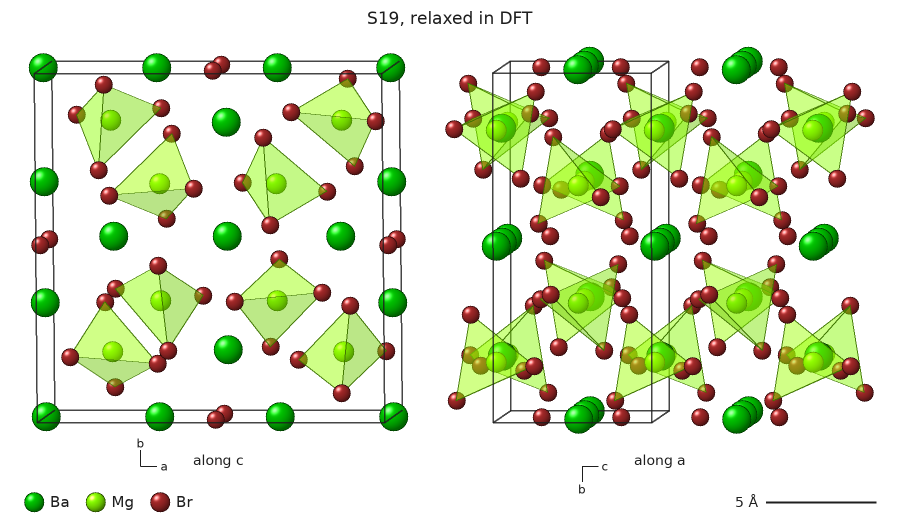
S19, relaxed in DFT, seen along c (left) and along a (right), with its conventional cell outlined. Polyhedra are drawn round Mg, and the bonds of Ba are left out.

Volume 33.78 Å³/atom. Energy +16.2 meV/atom above DFT's lowest, where the learned potential had +7.8 above its own lowest of these.
On the final k-mesh, 3×2×2, the largest force is 0.002 eV/Å.
The gap is 4.79 eV, and direct.
The valence top lies at k = (0.000, 0.000, 0.000) in the calculated cell's axes, and is 98% Br p. Its inverse masses along x, y and z are 0.06, 0.06 and 2.50 per electron mass.
The conduction bottom lies at k = (0.000, 0.000, 0.000) in the calculated cell's axes, and is 59% Br s, 23% Mg s, 9% Ba s and 7% Br p. Its inverse masses along x, y and z are 2.91, 2.91 and 3.02 per electron mass.
The relaxation and the bands in r²SCAN+rVV10 took 4911 s on 16 CPU cores (Intel(R) Xeon(R) Processor).
In our DFT code, on that code's own k-mesh, r²SCAN without rVV10 gives a gap of 4.90 eV and the hybrid with 30.6% exact exchange 6.81 eV. That share is 1/ε∞, with ε∞ = 3.27 from r²SCAN's linear response for S1, since this one's own ε∞ wasn't calculated. Adding the shift gives 6.69 eV.
The density of states per eV and atom, smeared by 0.1 eV, against the energy in eV from the valence top. An orbital's share counts only what lies in the atoms' spheres. Energies with no states are left out. Columns: total, Br p, Ba d.
-3.4: 0.07 0.03 0.00
-3.2: 0.50 0.21 0.00
-3.0: 0.76 0.33 0.00
-2.8: 0.16 0.07 0.00
-2.6: 0.25 0.12 0.00
-2.4: 1.16 0.56 0.00
-2.2: 1.52 0.75 0.01
-2.0: 1.46 0.73 0.01
-1.8: 1.47 0.76 0.01
-1.6: 1.67 0.89 0.01
-1.4: 1.80 0.99 0.01
-1.2: 1.49 0.84 0.01
-1.0: 1.71 1.00 0.01
-0.8: 1.76 1.05 0.01
-0.6: 1.68 1.02 0.00
-0.4: 1.61 1.01 0.00
-0.2: 0.80 0.51 0.00
0.0: 0.12 0.08 0.00
0.2: 0.01 0.01 0.00
4.8: 0.02 0.00 0.00
5.0: 0.08 0.00 0.01
5.2: 0.53 0.02 0.07
5.4: 0.72 0.03 0.11
5.6: 0.62 0.03 0.10
5.8: 0.88 0.04 0.14
6.0: 1.00 0.05 0.18
6.2: 1.11 0.05 0.19
6.4: 0.98 0.03 0.18
6.6: 1.03 0.04 0.20
6.8: 1.11 0.05 0.22
7.0: 0.93 0.05 0.18
7.2: 0.74 0.05 0.13

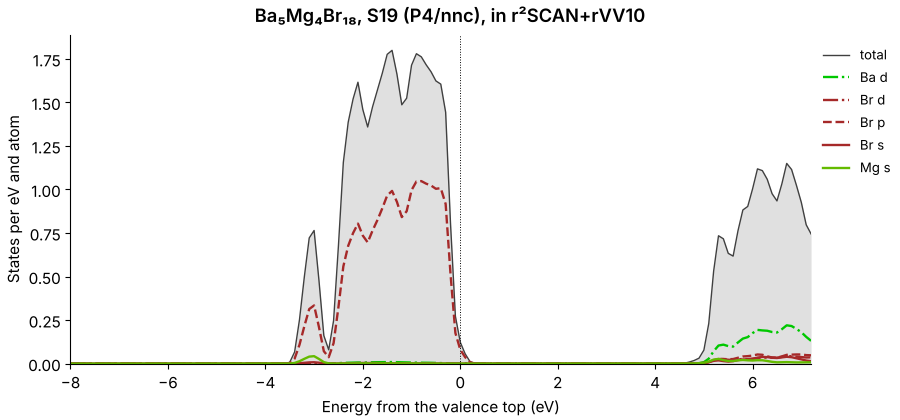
Density of states of S19, smeared by 0.1 eV. The gap on the k-mesh is 4.79 eV. The valence top has most weight on Br p, and the conduction bottom on Br s. No bands along a path were calculated for this cell of 54 atoms.

S2, an ordered state, has 54 atoms in the cell that was calculated.
Its relaxation, from the learned potential's structure, with the volume in Å³/atom, the pressure in GPa, the largest force in eV/Å and the energy in meV/atom above the last step's:
32.078 +0.49 0.104 +0.79
32.723 +0.06 0.097 +0.63
32.447 +0.02 0.009 0.00
Relaxed:
P1; a 6.841, b 8.079, c 31.810, α 94.6, β 90.8, γ 90.5
Ba 0.304 0.812 0.794
Ba 0.786 0.669 0.159
Ba 0.202 0.157 0.163
Ba 0.315 0.414 0.318
Ba 0.717 0.288 0.805
Ba 0.732 0.906 0.326
Ba 0.262 0.182 0.685
Ba 0.254 0.638 0.530
Ba 0.696 0.687 0.660
Ba 0.667 0.141 0.556
Mg 0.768 0.739 0.884
Mg 0.260 0.788 0.242
Mg 0.731 0.220 0.078
Mg 0.243 0.352 0.028
Mg 0.255 0.611 0.932
Mg 0.748 0.480 0.981
Mg 0.770 0.344 0.406
Mg 0.242 0.189 0.454
Br 0.394 0.089 0.058
Br 0.593 0.009 0.864
Br 0.902 0.200 0.002
Br 0.584 0.621 0.255
Br 0.412 0.323 0.955
Br 0.100 0.876 0.905
Br 0.917 0.438 0.903
Br 0.899 0.949 0.097
Br 0.937 0.956 0.229
Br 0.594 0.760 0.959
Br 0.437 0.086 0.256
Br 0.333 0.777 0.160
Br 0.085 0.486 0.227
Br 0.084 0.639 0.005
Br 0.648 0.287 0.158
Br 0.431 0.543 0.859
Br 0.063 0.423 0.100
Br 0.579 0.521 0.058
Br 0.834 0.754 0.563
Br 0.183 0.794 0.323
Br 0.426 0.929 0.479
Br 0.163 0.192 0.787
Br 0.920 0.050 0.423
Br 0.606 0.618 0.387
Br 0.440 0.153 0.383
Br 0.393 0.436 0.610
Br 0.489 0.492 0.734
Br 0.103 0.485 0.431
Br 0.872 0.669 0.805
Br 0.849 0.284 0.649
Br 0.618 0.994 0.732
Br 0.578 0.386 0.482
Br 0.116 0.797 0.698
Br 0.866 0.292 0.326
Br 0.381 0.923 0.607
Br 0.098 0.248 0.529
Ba has 7 to 9 Br at 3.17–3.85 Å (uncounted ones from 3.88); Mg has 6 Br at 2.58–2.87 Å.
By those neighbours, the Ba polyhedra share corners, edges and faces with one another and form sheets; the Mg polyhedra share edges with one another and form isolated groups and chains. All the bonds between cations and anions together form a three-dimensional network.

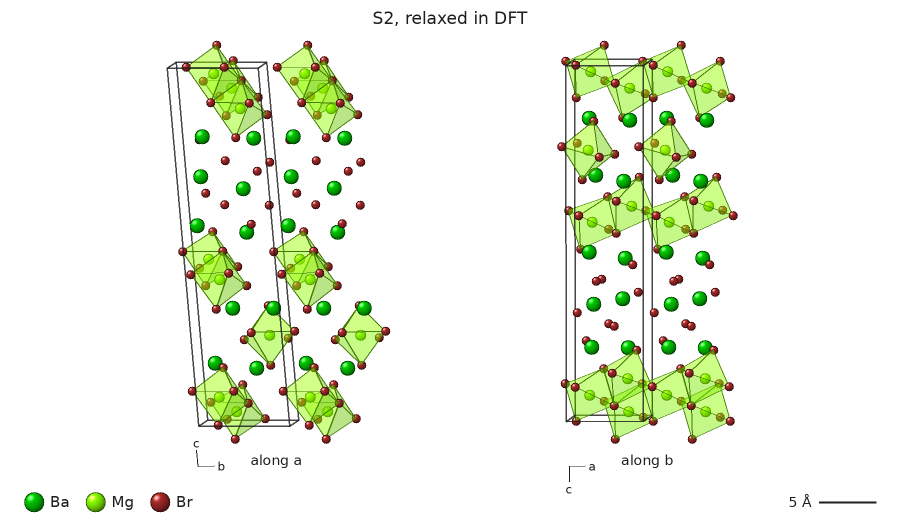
S2, relaxed in DFT, seen along a (left) and along b (right), with its conventional cell outlined. Polyhedra are drawn round Mg, and the bonds of Ba are left out.

Volume 32.45 Å³/atom. Energy +2.7 meV/atom above DFT's lowest, where the learned potential had +1.2 above its own lowest of these.
On the final k-mesh, 4×3×1, the largest force is 0.012 eV/Å.
The gap is 4.94 eV, and direct to within 0.005 eV.
The valence top lies at k = (0.500, 0.333, 0.000) in the calculated cell's axes, and is 98% Br p. Its inverse masses along x, y and z are 0.02, 0.19 and 0.00 per electron mass.
The conduction bottom lies at k = (0.000, 0.000, 0.000) in the calculated cell's axes, and is 52% Br s, 19% Mg s, 9% Ba d, 8% Ba s and 8% Br p. Its inverse masses along x, y and z are 2.49, 2.58 and 1.93 per electron mass.
The relaxation and the bands in r²SCAN+rVV10 took 4740 s on 16 CPU cores (AMD EPYC).
In our DFT code, on that code's own k-mesh, r²SCAN without rVV10 gives a gap of 5.04 eV and the hybrid with 30.6% exact exchange 6.98 eV. That share is 1/ε∞, with ε∞ = 3.27 from r²SCAN's linear response for S1, since this one's own ε∞ wasn't calculated. Adding the shift gives 6.88 eV.
The density of states per eV and atom, smeared by 0.1 eV, against the energy in eV from the valence top. An orbital's share counts only what lies in the atoms' spheres. Energies with no states are left out. Columns: total, Br p, Ba d.
-3.6: 0.09 0.04 0.00
-3.4: 0.47 0.20 0.00
-3.2: 0.58 0.24 0.00
-3.0: 0.48 0.21 0.00
-2.8: 0.40 0.18 0.00
-2.6: 0.61 0.29 0.00
-2.4: 0.74 0.35 0.00
-2.2: 0.95 0.46 0.00
-2.0: 1.08 0.54 0.00
-1.8: 1.29 0.66 0.01
-1.6: 1.35 0.71 0.01
-1.4: 1.42 0.77 0.01
-1.2: 1.65 0.93 0.01
-1.0: 1.91 1.10 0.01
-0.8: 2.10 1.25 0.01
-0.6: 1.81 1.11 0.01
-0.4: 1.54 0.96 0.00
-0.2: 1.05 0.66 0.00
0.0: 0.44 0.28 0.00
0.2: 0.02 0.01 0.00
4.8: 0.01 0.00 0.00
5.0: 0.04 0.00 0.01
5.2: 0.18 0.01 0.03
5.4: 0.48 0.02 0.08
5.6: 0.75 0.03 0.12
5.8: 0.96 0.04 0.16
6.0: 0.92 0.04 0.15
6.2: 0.99 0.05 0.17
6.4: 1.13 0.06 0.19
6.6: 1.01 0.06 0.17
6.8: 1.03 0.07 0.19
7.0: 1.02 0.07 0.20
7.2: 0.99 0.07 0.19

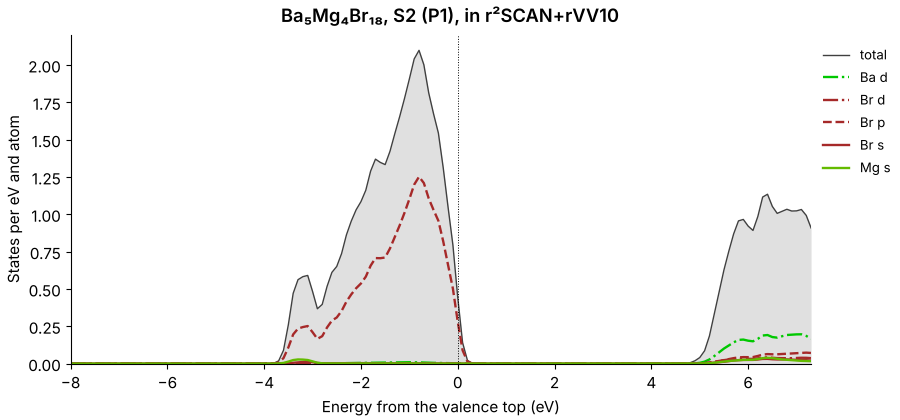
Density of states of S2, smeared by 0.1 eV. The gap on the k-mesh is 4.94 eV. The valence top has most weight on Br p, and the conduction bottom on Br s. No bands along a path were calculated for this cell of 54 atoms.

S3, an ordered state, has 54 atoms in the cell that was calculated.
Its relaxation, from the learned potential's structure, with the volume in Å³/atom, the pressure in GPa, the largest force in eV/Å and the energy in meV/atom above the last step's:
31.332 +0.51 0.096 +1.04
31.910 +0.16 0.083 +0.94
31.630 +0.09 0.032 +0.23
31.444 +0.04 0.045 +0.06
31.475 0.00 0.021 0.00
Relaxed:
P1; a 7.884, b 14.316, c 15.819, α 101.3, β 103.1, γ 91.7
Ba 0.814 0.696 0.838
Ba 0.312 0.472 0.839
Ba 0.660 0.519 0.182
Ba 0.156 0.303 0.177
Ba 0.329 0.394 0.504
Ba 0.817 0.192 0.833
Ba 0.318 0.977 0.826
Ba 0.673 0.035 0.165
Ba 0.168 0.810 0.167
Ba 0.804 0.133 0.504
Mg 0.487 0.254 0.001
Mg 0.144 0.601 0.349
Mg 0.824 0.425 0.666
Mg 0.918 0.643 0.554
Mg 0.491 0.748 0.003
Mg 0.181 0.074 0.334
Mg 0.042 0.864 0.451
Mg 0.823 0.909 0.659
Br 0.410 0.224 0.366
Br 0.425 0.255 0.831
Br 0.224 0.603 0.521
Br 0.652 0.587 0.973
Br 0.089 0.324 0.627
Br 0.546 0.517 0.704
Br 0.044 0.587 0.710
Br 0.405 0.493 0.317
Br 0.318 0.413 0.036
Br 0.609 0.267 0.628
Br 0.176 0.654 0.972
Br 0.556 0.255 0.171
Br 0.805 0.349 0.034
Br 0.745 0.467 0.509
Br 0.041 0.600 0.179
Br 0.915 0.413 0.832
Br 0.963 0.431 0.319
Br 0.844 0.682 0.391
Br 0.285 0.776 0.386
Br 0.427 0.759 0.831
Br 0.202 0.043 0.494
Br 0.655 0.092 0.970
Br 0.118 0.829 0.617
Br 0.563 0.010 0.693
Br 0.022 0.081 0.694
Br 0.449 0.978 0.303
Br 0.337 0.910 0.029
Br 0.683 0.733 0.623
Br 0.180 0.154 0.970
Br 0.547 0.734 0.172
Br 0.801 0.845 0.032
Br 0.740 0.913 0.490
Br 0.084 0.072 0.161
Br 0.930 0.910 0.829
Br 0.928 0.916 0.293
Br 0.925 0.190 0.345
Ba has 6 to 9 Br at 3.10–3.84 Å (uncounted ones from 3.74); Mg has 6 Br at 2.60–2.92 Å.
By those neighbours, the Ba polyhedra share corners, edges and faces with one another and form a three-dimensional network; the Mg polyhedra share edges with one another and form isolated groups. All the bonds between cations and anions together form a three-dimensional network.

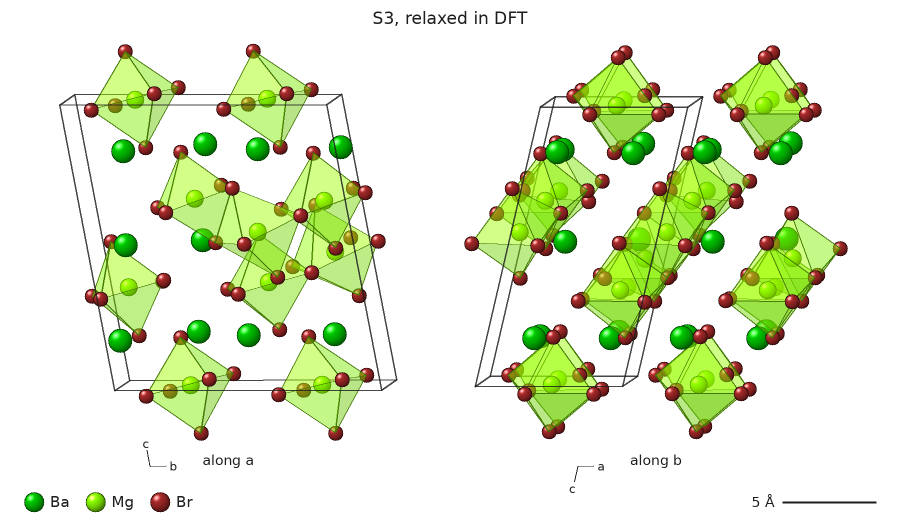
S3, relaxed in DFT, seen along a (left) and along b (right), with its conventional cell outlined. Polyhedra are drawn round Mg, and the bonds of Ba are left out.

Volume 31.47 Å³/atom. Energy +1.9 meV/atom above DFT's lowest, where the learned potential had +2.3 above its own lowest of these.
On the final k-mesh, 3×2×2, the largest force is 0.020 eV/Å.
The gap is 4.97 eV, and direct.
The valence top lies at k = (0.000, 0.000, 0.000) in the calculated cell's axes, and is 98% Br p. Its inverse masses along x, y and z are 0.20, 0.62 and 0.37 per electron mass.
The conduction bottom lies at k = (0.000, 0.000, 0.000) in the calculated cell's axes, and is 52% Br s, 26% Mg s, 8% Br p, 7% Ba s and 4% Ba d. Its inverse masses along x, y and z are 2.73, 2.96 and 2.86 per electron mass.
The relaxation and the bands in r²SCAN+rVV10 took 11043 s on 16 CPU cores (Intel(R) Xeon(R) Processor).
In our DFT code, on that code's own k-mesh, r²SCAN without rVV10 gives a gap of 5.07 eV and the hybrid with 30.6% exact exchange 7.00 eV. That share is 1/ε∞, with ε∞ = 3.27 from r²SCAN's linear response for S1, since this one's own ε∞ wasn't calculated. Adding the shift gives 6.90 eV.
The density of states per eV and atom, smeared by 0.1 eV, against the energy in eV from the valence top. An orbital's share counts only what lies in the atoms' spheres. Energies with no states are left out. Columns: total, Br p, Ba d.
-3.6: 0.02 0.01 0.00
-3.4: 0.33 0.14 0.00
-3.2: 0.60 0.25 0.00
-3.0: 0.48 0.20 0.00
-2.8: 0.34 0.15 0.00
-2.6: 0.69 0.32 0.00
-2.4: 1.12 0.53 0.00
-2.2: 1.24 0.60 0.00
-2.0: 1.19 0.59 0.00
-1.8: 1.13 0.57 0.00
-1.6: 1.17 0.62 0.01
-1.4: 1.38 0.75 0.01
-1.2: 1.58 0.89 0.01
-1.0: 1.72 0.99 0.01
-0.8: 1.86 1.11 0.01
-0.6: 1.72 1.05 0.01
-0.4: 1.59 0.99 0.00
-0.2: 1.39 0.89 0.00
0.0: 0.42 0.27 0.00
0.2: 0.01 0.01 0.00
5.0: 0.02 0.00 0.00
5.2: 0.20 0.01 0.03
5.4: 0.56 0.02 0.09
5.6: 0.80 0.03 0.14
5.8: 1.01 0.04 0.17
6.0: 1.00 0.04 0.18
6.2: 1.05 0.05 0.19
6.4: 1.10 0.06 0.20
6.6: 1.02 0.07 0.18
6.8: 1.05 0.08 0.19
7.0: 1.10 0.09 0.21
7.2: 0.97 0.08 0.18

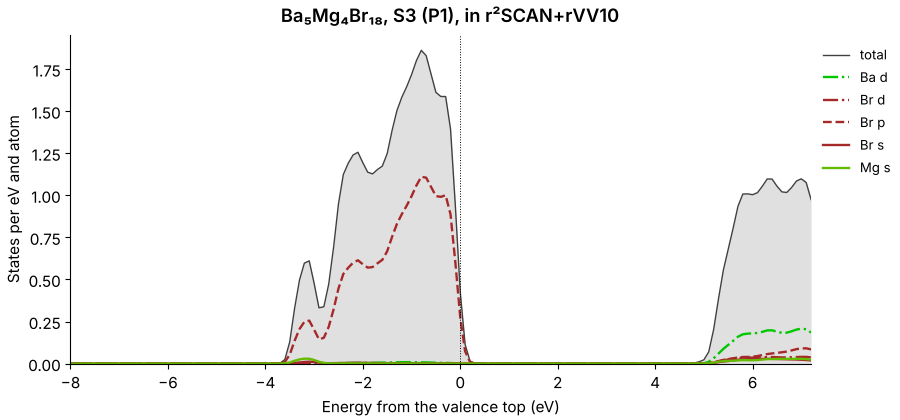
Density of states of S3, smeared by 0.1 eV. The gap on the k-mesh is 4.97 eV. The valence top has most weight on Br p, and the conduction bottom on Br s. No bands along a path were calculated for this cell of 54 atoms.

S4, an ordered state, has 27 atoms in the cell that was calculated.
Its relaxation, from the learned potential's structure, with the volume in Å³/atom, the pressure in GPa, the largest force in eV/Å and the energy in meV/atom above the last step's:
29.976 +0.57 0.059 +0.92
30.579 +0.03 0.058 +0.50
30.404 0.00 0.006 0.00
Relaxed:
P-1; a 9.069, b 9.568, c 9.947, α 77.6, β 77.0, γ 89.0
Ba 2i 0.885 0.732 0.573
Ba 2i 0.734 0.458 0.160
Ba 1a 0.000 0.000 0.000
Mg 2i 0.441 0.011 0.688
Mg 2i 0.307 0.720 0.230
Br 2i 0.340 0.835 0.942
Br 2i 0.055 0.310 0.105
Br 2i 0.016 0.691 0.236
Br 2i 0.226 0.580 0.505
Br 2i 0.515 0.800 0.562
Br 2i 0.368 0.473 0.167
Br 2i 0.724 0.019 0.727
Br 2i 0.845 0.017 0.341
Br 2i 0.392 0.229 0.809
Ba has 9 or 10 Br at 3.20–4.06 Å (uncounted ones from 4.06); Mg has 6 Br at 2.60–2.79 Å.
By those neighbours, the Ba polyhedra share edges and faces with one another and form a three-dimensional network; the Mg polyhedra share corners and edges with one another and form chains. All the bonds between cations and anions together form a three-dimensional network.

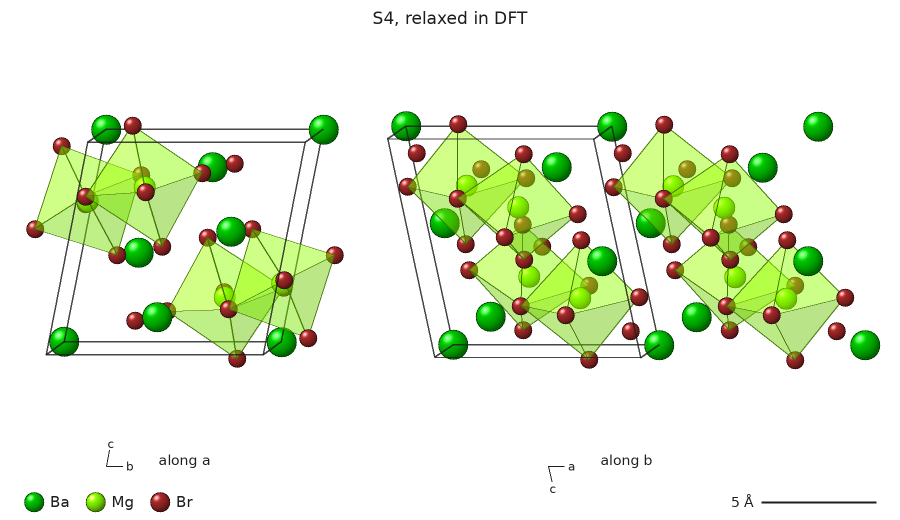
S4, relaxed in DFT, seen along a (left) and along b (right), with its conventional cell outlined. Polyhedra are drawn round Mg, and the bonds of Ba are left out.

Volume 30.40 Å³/atom. Energy +1.1 meV/atom above DFT's lowest, where the learned potential had +2.3 above its own lowest of these.
On the final k-mesh, 3×3×3, the largest force is 0.006 eV/Å.
The gap is 4.81 eV, and direct.
The valence top lies at Γ, and is 98% Br p. Its inverse masses along x, y and z are 1.27, 0.55 and 0.74 per electron mass.
The conduction bottom lies at Γ, and is 47% Br s, 27% Mg s, 8% Br p, 7% Ba d and 6% Ba s. Its inverse masses along x, y and z are 3.03, 2.69 and 2.85 per electron mass.
The relaxation and the bands in r²SCAN+rVV10 took 1886 s on 16 CPU cores (AMD EPYC).
In our DFT code, on that code's own k-mesh, r²SCAN without rVV10 gives a gap of 4.90 eV and the hybrid with 30.6% exact exchange 6.83 eV. That share is 1/ε∞, with ε∞ = 3.27 from r²SCAN's linear response for S1, since this one's own ε∞ wasn't calculated. Adding the shift gives 6.74 eV.
The bands nearest the valence top, in eV from it:
Γ: -0.38 -0.32 -0.28 -0.22 -0.20 -0.15 -0.08 0.00 4.81 5.25 5.30 5.54 5.55 5.64 5.82 5.91
X: -0.40 -0.38 -0.29 -0.28 -0.21 -0.15 -0.14 -0.07 5.14 5.26 5.37 5.41 5.52 5.67 5.80 5.85
Y: -0.45 -0.41 -0.31 -0.26 -0.20 -0.17 -0.16 -0.15 5.28 5.34 5.48 5.50 5.75 5.75 5.78 5.83
Z: -0.41 -0.35 -0.32 -0.26 -0.23 -0.18 -0.14 -0.09 5.22 5.33 5.48 5.51 5.52 5.67 5.80 5.87
R_2: -0.40 -0.37 -0.33 -0.33 -0.27 -0.22 -0.17 -0.15 5.29 5.37 5.58 5.68 5.74 5.88 5.88 5.91
T_2: -0.45 -0.39 -0.35 -0.27 -0.24 -0.24 -0.18 -0.13 5.31 5.45 5.50 5.59 5.61 5.75 5.81 5.88
U_2: -0.40 -0.38 -0.30 -0.23 -0.20 -0.19 -0.14 -0.10 5.21 5.35 5.42 5.46 5.49 5.63 5.71 5.87
V_2: -0.35 -0.34 -0.26 -0.23 -0.22 -0.20 -0.12 -0.10 5.29 5.40 5.53 5.59 5.61 5.66 5.90 5.96
0.5 of the way from Γ to X: -0.38 -0.31 -0.29 -0.27 -0.20 -0.17 -0.10 -0.05 5.05 5.20 5.32 5.43 5.61 5.64 5.80 5.83
0.5 of the way from Y to Γ: -0.39 -0.37 -0.30 -0.25 -0.20 -0.18 -0.13 -0.09 5.12 5.28 5.29 5.47 5.66 5.78 5.83 5.87
0.5 of the way from Γ to Z: -0.36 -0.32 -0.27 -0.27 -0.23 -0.22 -0.14 -0.05 5.07 5.20 5.41 5.49 5.57 5.69 5.84 5.88
0.5 of the way from R_2 to Γ: -0.45 -0.38 -0.27 -0.26 -0.25 -0.20 -0.18 -0.08 5.25 5.27 5.35 5.51 5.67 5.75 5.84 5.88
0.5 of the way from Γ to T_2: -0.41 -0.39 -0.33 -0.24 -0.23 -0.19 -0.15 -0.05 5.20 5.28 5.38 5.45 5.67 5.76 5.81 5.83
0.5 of the way from U_2 to Γ: -0.39 -0.38 -0.26 -0.24 -0.21 -0.19 -0.14 -0.05 5.16 5.29 5.30 5.45 5.60 5.66 5.77 5.82
0.5 of the way from Γ to V_2: -0.40 -0.31 -0.25 -0.24 -0.20 -0.15 -0.11 -0.06 5.18 5.28 5.44 5.50 5.63 5.67 5.75 5.83
The density of states per eV and atom, smeared by 0.1 eV, against the energy in eV from the valence top. An orbital's share counts only what lies in the atoms' spheres. Energies with no states are left out. Columns: total, Br p, Ba d.
-3.8: 0.16 0.07 0.00
-3.6: 0.38 0.15 0.00
-3.4: 0.35 0.15 0.00
-3.2: 0.49 0.21 0.00
-3.0: 0.26 0.12 0.00
-2.8: 0.84 0.39 0.00
-2.6: 0.98 0.46 0.00
-2.4: 1.02 0.49 0.00
-2.2: 1.07 0.53 0.00
-2.0: 1.13 0.57 0.00
-1.8: 1.15 0.59 0.00
-1.6: 1.27 0.68 0.01
-1.4: 1.34 0.74 0.01
-1.2: 1.29 0.73 0.01
-1.0: 1.49 0.87 0.01
-0.8: 1.59 0.96 0.01
-0.6: 1.63 1.01 0.01
-0.4: 1.63 1.02 0.01
-0.2: 1.54 0.98 0.01
0.0: 0.37 0.24 0.00
0.2: 0.01 0.00 0.00
4.8: 0.01 0.00 0.00
5.0: 0.03 0.00 0.00
5.2: 0.43 0.02 0.06
5.4: 0.66 0.03 0.10
5.6: 0.83 0.03 0.14
5.8: 0.99 0.04 0.17
6.0: 0.98 0.04 0.18
6.2: 1.07 0.05 0.21
6.4: 1.13 0.05 0.23
6.6: 1.08 0.06 0.23
6.8: 1.02 0.07 0.23
7.0: 0.84 0.07 0.18
7.2: 0.86 0.08 0.16

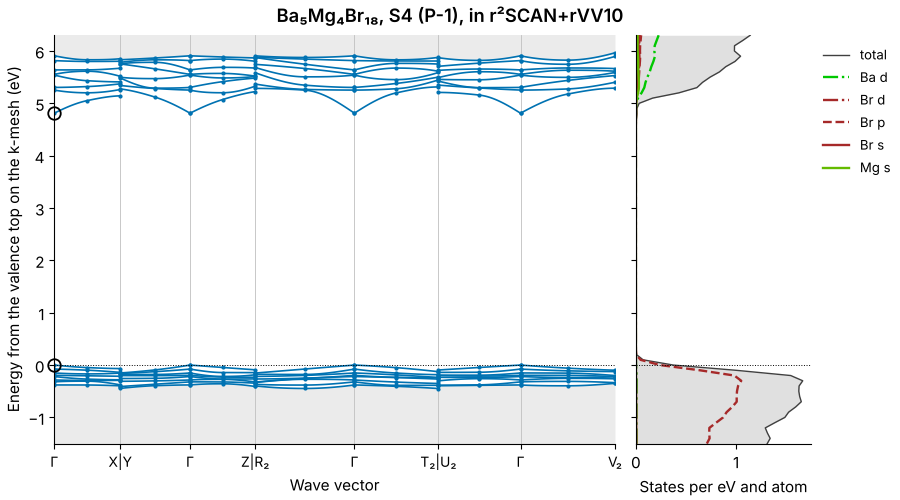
Bands and density of states of S4, in its cell of 27 atoms. The gap is 4.81 eV and direct. The valence top lies at Γ with most weight on Br p, and the conduction bottom at Γ with most on Br s. Dots are calculated levels and lines join them in order of energy; only 16 bands round the valence top were kept, and any others lie in the grey areas. Rings mark the band edges.

S5, an ordered state, has 54 atoms in the cell that was calculated.
Its relaxation, from the learned potential's structure, with the volume in Å³/atom, the pressure in GPa, the largest force in eV/Å and the energy in meV/atom above the last step's:
31.237 +0.51 0.093 +0.79
31.866 +0.06 0.089 +0.63
31.615 +0.01 0.026 0.00
Relaxed:
P1; a 7.021, b 8.110, c 30.064, α 87.2, β 86.8, γ 89.6
Ba 0.108 0.913 0.033
Ba 0.086 0.794 0.361
Ba 0.509 0.293 0.365
Ba 0.613 0.513 0.190
Ba 0.036 0.026 0.197
Ba 0.566 0.470 0.529
Ba 0.987 0.954 0.533
Ba 0.461 0.121 0.893
Ba 0.491 0.581 0.756
Ba 0.926 0.055 0.755
Mg 0.534 0.880 0.448
Mg 0.618 0.629 0.006
Mg 0.058 0.412 0.279
Mg 0.578 0.950 0.111
Mg 0.134 0.477 0.953
Mg 0.954 0.647 0.840
Mg 0.011 0.357 0.619
Mg 0.469 0.181 0.670
Br 0.744 0.241 0.264
Br 0.422 0.646 0.085
Br 0.160 0.413 0.194
Br 0.850 0.704 0.462
Br 0.893 0.769 0.127
Br 0.951 0.522 0.031
Br 0.281 0.133 0.101
Br 0.227 0.113 0.295
Br 0.219 0.052 0.432
Br 0.767 0.218 0.125
Br 0.702 0.169 0.463
Br 0.636 0.909 0.363
Br 0.367 0.587 0.433
Br 0.472 0.889 0.195
Br 0.955 0.411 0.364
Br 0.664 0.953 0.020
Br 0.374 0.576 0.294
Br 0.888 0.706 0.263
Br 0.039 0.664 0.753
Br 0.430 0.846 0.534
Br 0.620 0.894 0.692
Br 0.459 0.353 0.984
Br 0.145 0.056 0.646
Br 0.852 0.638 0.597
Br 0.687 0.171 0.594
Br 0.766 0.354 0.826
Br 0.839 0.643 0.924
Br 0.331 0.479 0.645
Br 0.345 0.762 0.952
Br 0.262 0.476 0.862
Br 0.031 0.175 0.946
Br 0.786 0.359 0.694
Br 0.127 0.934 0.846
Br 0.133 0.329 0.536
Br 0.639 0.836 0.825
Br 0.350 0.207 0.754
Ba has 7 or 8 Br at 3.07–3.77 Å; Mg has 6 Br at 2.57–2.89 Å.
By those neighbours, the Ba polyhedra share corners and edges with one another and form a three-dimensional network; the Mg polyhedra share corners and edges with one another and form isolated groups and chains. All the bonds between cations and anions together form a three-dimensional network.

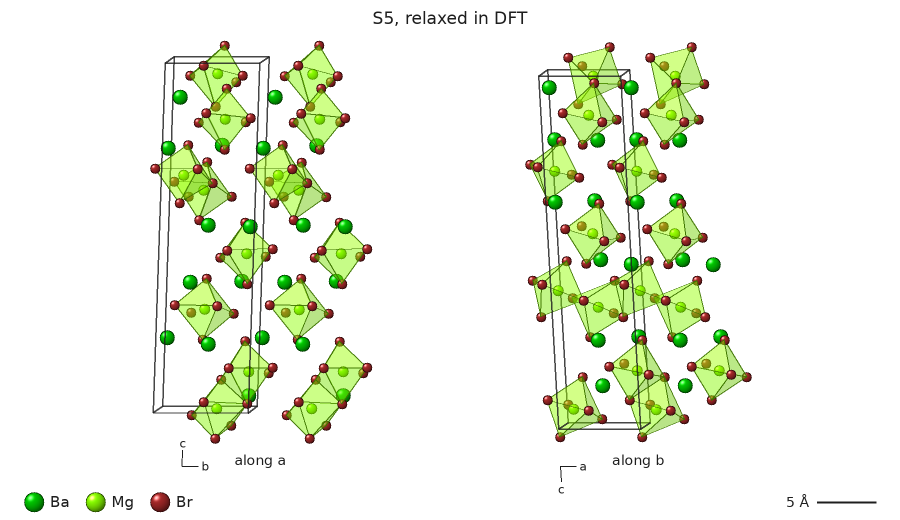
S5, relaxed in DFT, seen along a (left) and along b (right), with its conventional cell outlined. Polyhedra are drawn round Mg, and the bonds of Ba are left out.

Volume 31.62 Å³/atom. Energy +2.9 meV/atom above DFT's lowest, where the learned potential had +3.1 above its own lowest of these.
On the final k-mesh, 4×3×1, the largest force is 0.025 eV/Å.
The gap is 4.62 eV, and direct.
The valence top lies at k = (0.000, 0.000, 0.000) in the calculated cell's axes, and is 98% Br p. Its inverse masses along x, y and z are 1.39, 0.07 and 0.00 per electron mass.
The conduction bottom lies at k = (0.000, 0.000, 0.000) in the calculated cell's axes, and is 43% Br s, 26% Mg s, 11% Br p, 10% Ba d and 6% Ba s. Its inverse masses along x, y and z are 2.26, 2.63 and 0.92 per electron mass.
The relaxation and the bands in r²SCAN+rVV10 took 4922 s on 16 CPU cores (AMD EPYC).
In our DFT code, on that code's own k-mesh, r²SCAN without rVV10 gives a gap of 4.72 eV and the hybrid with 30.6% exact exchange 6.65 eV. That share is 1/ε∞, with ε∞ = 3.27 from r²SCAN's linear response for S1, since this one's own ε∞ wasn't calculated. Adding the shift gives 6.56 eV.
The density of states per eV and atom, smeared by 0.1 eV, against the energy in eV from the valence top. An orbital's share counts only what lies in the atoms' spheres. Energies with no states are left out. Columns: total, Br p, Ba d.
-4.0: 0.02 0.01 0.00
-3.8: 0.17 0.07 0.00
-3.6: 0.31 0.13 0.00
-3.4: 0.46 0.19 0.00
-3.2: 0.47 0.20 0.00
-3.0: 0.39 0.18 0.00
-2.8: 0.67 0.32 0.00
-2.6: 1.01 0.48 0.00
-2.4: 1.14 0.55 0.00
-2.2: 1.18 0.58 0.00
-2.0: 1.11 0.56 0.00
-1.8: 1.12 0.59 0.01
-1.6: 1.35 0.73 0.01
-1.4: 1.57 0.88 0.01
-1.2: 1.80 1.04 0.01
-1.0: 1.89 1.12 0.01
-0.8: 1.84 1.12 0.01
-0.6: 1.65 1.02 0.00
-0.4: 1.15 0.73 0.00
-0.2: 0.59 0.38 0.00
0.0: 0.13 0.08 0.00
0.2: 0.01 0.00 0.00
4.6: 0.02 0.00 0.00
4.8: 0.07 0.00 0.01
5.0: 0.15 0.01 0.02
5.2: 0.37 0.01 0.05
5.4: 0.76 0.03 0.12
5.6: 0.99 0.04 0.17
5.8: 1.06 0.05 0.19
6.0: 1.02 0.05 0.18
6.2: 1.05 0.06 0.19
6.4: 1.09 0.07 0.20
6.6: 1.04 0.07 0.19
6.8: 1.02 0.08 0.19
7.0: 0.99 0.08 0.19

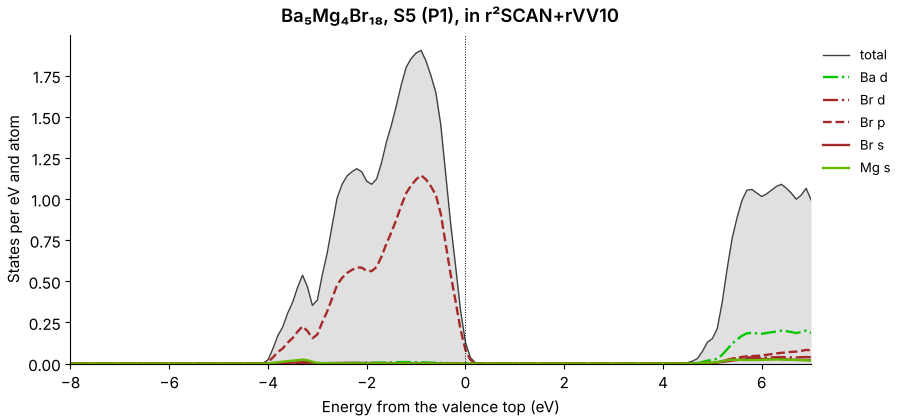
Density of states of S5, smeared by 0.1 eV. The gap on the k-mesh is 4.62 eV. The valence top has most weight on Br p, and the conduction bottom on Br s. No bands along a path were calculated for this cell of 54 atoms.

S51, an ordered state, has 27 atoms in the cell that was calculated.
Its relaxation, from the learned potential's structure, with the volume in Å³/atom, the pressure in GPa, the largest force in eV/Å and the energy in meV/atom above the last step's:
31.352 +0.51 0.082 +0.84
31.983 +0.08 0.078 +0.69
31.707 +0.03 0.009 0.00
Relaxed:
P1; a 7.014, b 9.161, c 14.764, α 94.3, β 102.6, γ 110.4
Ba 0.918 0.051 0.697
Ba 0.171 0.299 0.090
Ba 0.152 0.955 0.358
Ba 0.848 0.668 0.952
Ba 0.934 0.376 0.421
Mg 0.539 0.164 0.881
Mg 0.535 0.446 0.647
Mg 0.550 0.893 0.130
Mg 0.541 0.661 0.385
Br 0.690 0.711 0.228
Br 0.163 0.602 0.278
Br 0.910 0.320 0.869
Br 0.203 0.191 0.545
Br 0.440 0.972 0.728
Br 0.657 0.364 0.052
Br 0.794 0.332 0.610
Br 0.399 0.383 0.795
Br 0.240 0.963 0.151
Br 0.308 0.639 0.012
Br 0.626 0.971 0.429
Br 0.453 0.346 0.332
Br 0.401 0.619 0.540
Br 0.919 0.718 0.487
Br 0.715 0.980 0.992
Br 0.177 0.037 0.914
Br 0.870 0.140 0.235
Br 0.845 0.697 0.742
Ba has 7 to 10 Br at 3.14–3.81 Å; Mg has 5 or 6 Br at 2.52–2.84 Å.
By those neighbours, the Ba polyhedra share corners, edges and faces with one another and form a three-dimensional network; the Mg polyhedra share corners with one another and form chains. All the bonds between cations and anions together form a three-dimensional network.

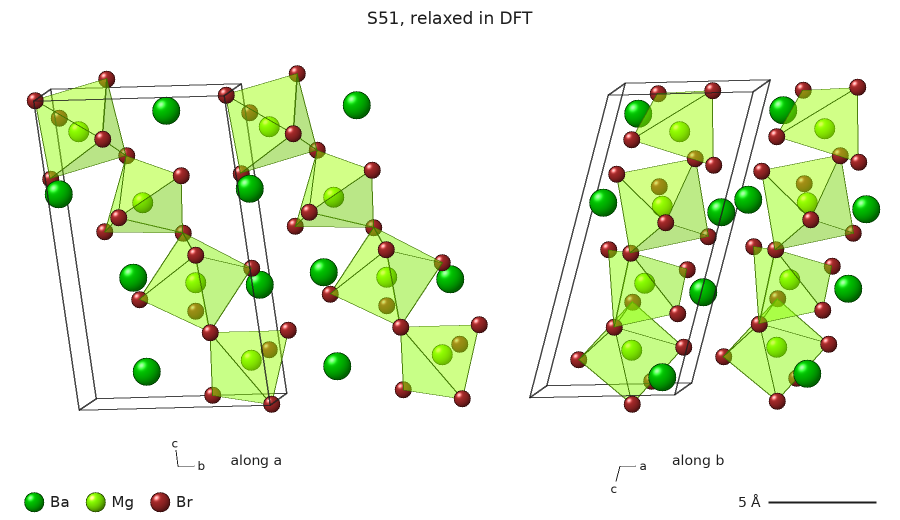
S51, relaxed in DFT, seen along a (left) and along b (right), with its conventional cell outlined. Polyhedra are drawn round Mg, and the bonds of Ba are left out.

Volume 31.71 Å³/atom. Energy +12.7 meV/atom above DFT's lowest, where the learned potential had +12.8 above its own lowest of these.
On the final k-mesh, 4×3×2, the largest force is 0.011 eV/Å.
The gap is 4.68 eV, and the smallest direct one 4.72 eV.
The valence top lies at Z, and is 99% Br p. Its inverse masses along x, y and z are 0.23, 0.22 and 0.01 per electron mass.
The conduction bottom lies at Γ, and is 50% Br s, 28% Mg s, 9% Br p, 6% Ba s and 3% Br d. Its inverse masses along x, y and z are 2.78, 2.83 and 2.83 per electron mass.
The relaxation and the bands in r²SCAN+rVV10 took 2853 s on 16 CPU cores (Intel(R) Xeon(R) Processor).
In our DFT code, on that code's own k-mesh, r²SCAN without rVV10 gives a gap of 4.80 eV and the hybrid with 30.6% exact exchange 6.75 eV. That share is 1/ε∞, with ε∞ = 3.27 from r²SCAN's linear response for S1, since this one's own ε∞ wasn't calculated. Adding the shift gives 6.63 eV.
The bands nearest the valence top, in eV from it:
Γ: -0.54 -0.48 -0.42 -0.41 -0.33 -0.23 -0.18 -0.04 4.68 5.26 5.36 5.43 5.52 5.61 5.68 5.79
X: -0.57 -0.51 -0.46 -0.42 -0.35 -0.30 -0.19 -0.05 5.00 5.28 5.33 5.43 5.52 5.55 5.63 5.71
Y: -0.54 -0.51 -0.46 -0.40 -0.38 -0.26 -0.17 -0.08 5.25 5.37 5.40 5.50 5.55 5.64 5.66 5.71
Z: -0.65 -0.57 -0.51 -0.50 -0.42 -0.34 -0.27 0.00 5.05 5.18 5.36 5.46 5.54 5.66 5.70 5.77
R: -0.61 -0.58 -0.55 -0.52 -0.38 -0.33 -0.22 -0.05 5.02 5.19 5.35 5.47 5.61 5.72 5.74 5.85
T: -0.62 -0.60 -0.57 -0.50 -0.38 -0.27 -0.20 -0.06 5.01 5.18 5.41 5.58 5.63 5.66 5.72 5.75
U: -0.63 -0.59 -0.52 -0.47 -0.42 -0.32 -0.25 0.00 5.10 5.18 5.36 5.47 5.51 5.66 5.78 5.81
V: -0.52 -0.48 -0.47 -0.41 -0.34 -0.26 -0.18 -0.09 5.31 5.35 5.41 5.52 5.56 5.62 5.65 5.71
0.5 of the way from Γ to X: -0.52 -0.48 -0.46 -0.41 -0.33 -0.27 -0.18 -0.04 4.81 5.27 5.37 5.43 5.53 5.61 5.67 5.72
0.5 of the way from Y to Γ: -0.54 -0.51 -0.44 -0.42 -0.31 -0.27 -0.17 -0.08 5.00 5.28 5.35 5.45 5.49 5.64 5.71 5.77
0.5 of the way from Γ to Z: -0.57 -0.52 -0.48 -0.44 -0.41 -0.27 -0.24 -0.03 5.08 5.21 5.30 5.38 5.48 5.56 5.66 5.72
0.5 of the way from R to Γ: -0.60 -0.54 -0.53 -0.42 -0.38 -0.28 -0.20 -0.05 5.12 5.20 5.32 5.40 5.47 5.54 5.71 5.76
0.5 of the way from Γ to T: -0.58 -0.55 -0.49 -0.43 -0.38 -0.29 -0.20 -0.06 5.10 5.21 5.31 5.40 5.46 5.58 5.69 5.77
0.5 of the way from U to Γ: -0.58 -0.54 -0.48 -0.43 -0.42 -0.28 -0.24 -0.03 5.10 5.24 5.33 5.37 5.50 5.58 5.65 5.73
0.5 of the way from Γ to V: -0.53 -0.52 -0.45 -0.42 -0.31 -0.25 -0.18 -0.07 5.04 5.26 5.37 5.46 5.52 5.61 5.69 5.75
The density of states per eV and atom, smeared by 0.1 eV, against the energy in eV from the valence top. An orbital's share counts only what lies in the atoms' spheres. Energies with no states are left out. Columns: total, Br p, Ba d.
-4.0: 0.01 0.00 0.00
-3.8: 0.19 0.08 0.00
-3.6: 0.36 0.15 0.00
-3.4: 0.45 0.19 0.00
-3.2: 0.38 0.16 0.00
-3.0: 0.38 0.17 0.00
-2.8: 0.97 0.46 0.00
-2.6: 1.15 0.55 0.00
-2.4: 1.12 0.55 0.00
-2.2: 1.13 0.57 0.00
-2.0: 1.10 0.56 0.00
-1.8: 1.11 0.58 0.00
-1.6: 1.26 0.69 0.01
-1.4: 1.38 0.77 0.01
-1.2: 1.62 0.93 0.01
-1.0: 1.77 1.05 0.01
-0.8: 1.87 1.14 0.01
-0.6: 1.65 1.02 0.01
-0.4: 1.12 0.70 0.00
-0.2: 0.67 0.42 0.00
0.0: 0.30 0.19 0.00
0.2: 0.02 0.01 0.00
4.6: 0.01 0.00 0.00
4.8: 0.01 0.00 0.00
5.0: 0.17 0.01 0.02
5.2: 0.57 0.02 0.08
5.4: 0.77 0.03 0.12
5.6: 0.93 0.04 0.16
5.8: 1.18 0.05 0.21
6.0: 1.14 0.05 0.21
6.2: 1.13 0.06 0.22
6.4: 1.14 0.07 0.22
6.6: 1.08 0.07 0.21
6.8: 0.98 0.07 0.19
7.0: 0.88 0.07 0.16

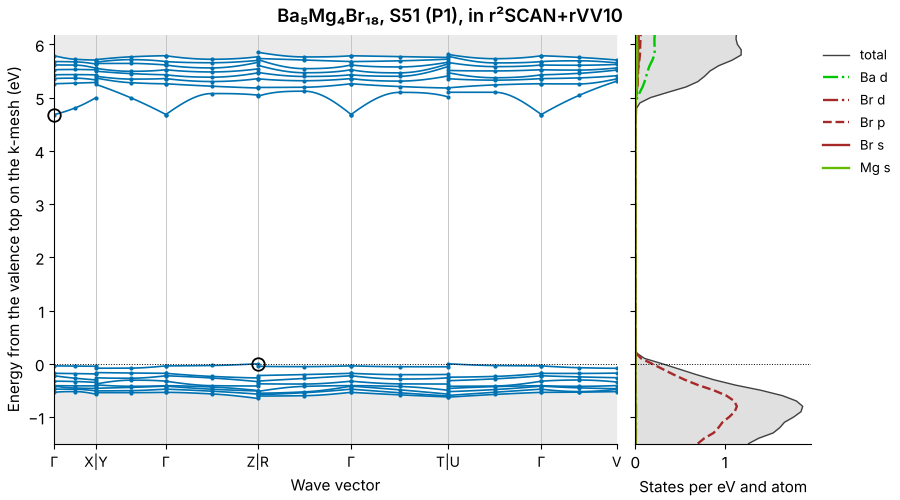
Bands and density of states of S51, in its cell of 27 atoms. The gap is 4.68 eV and indirect. The valence top lies at Z with most weight on Br p, and the conduction bottom at Γ with most on Br s. Dots are calculated levels and lines join them in order of energy; only 16 bands round the valence top were kept, and any others lie in the grey areas. Rings mark the band edges.

S6, an ordered state, has 54 atoms in the cell that was calculated.
Its relaxation, from the learned potential's structure, with the volume in Å³/atom, the pressure in GPa, the largest force in eV/Å and the energy in meV/atom above the last step's:
30.952 +0.52 0.088 +0.85
31.494 +0.15 0.090 +0.65
31.307 +0.04 0.018 0.00
Relaxed:
P1; a 7.861, b 14.349, c 15.834, α 102.3, β 103.6, γ 91.5
Ba 0.820 0.686 0.833
Ba 0.316 0.467 0.836
Ba 0.671 0.527 0.176
Ba 0.175 0.306 0.171
Ba 0.223 0.380 0.497
Ba 0.824 0.196 0.829
Ba 0.328 0.975 0.824
Ba 0.684 0.035 0.164
Ba 0.180 0.816 0.168
Ba 0.778 0.122 0.503
Mg 0.500 0.251 0.000
Mg 0.165 0.601 0.343
Mg 0.810 0.419 0.660
Mg 0.940 0.637 0.548
Mg 0.500 0.751 0.000
Mg 0.190 0.083 0.340
Mg 0.060 0.865 0.452
Mg 0.834 0.900 0.657
Br 0.404 0.238 0.372
Br 0.427 0.248 0.830
Br 0.248 0.599 0.513
Br 0.655 0.589 0.971
Br 0.074 0.307 0.642
Br 0.535 0.511 0.692
Br 0.058 0.580 0.705
Br 0.425 0.498 0.309
Br 0.329 0.411 0.032
Br 0.595 0.264 0.628
Br 0.187 0.656 0.970
Br 0.572 0.254 0.170
Br 0.813 0.349 0.031
Br 0.787 0.456 0.503
Br 0.055 0.604 0.174
Br 0.908 0.422 0.833
Br 0.974 0.430 0.307
Br 0.864 0.678 0.386
Br 0.300 0.779 0.384
Br 0.438 0.758 0.829
Br 0.213 0.046 0.498
Br 0.671 0.091 0.968
Br 0.135 0.824 0.614
Br 0.575 0.004 0.692
Br 0.025 0.072 0.693
Br 0.465 0.990 0.309
Br 0.344 0.914 0.029
Br 0.699 0.723 0.617
Br 0.186 0.153 0.969
Br 0.562 0.744 0.171
Br 0.812 0.846 0.030
Br 0.752 0.903 0.487
Br 0.092 0.080 0.168
Br 0.945 0.898 0.826
Br 0.942 0.922 0.295
Br 0.926 0.196 0.359
Ba has 7 or 8 Br at 3.10–3.64 Å; Mg has 6 Br at 2.60–2.91 Å.
By those neighbours, the Ba polyhedra share corners and edges with one another and form a three-dimensional network; the Mg polyhedra share edges with one another and form isolated groups. All the bonds between cations and anions together form a three-dimensional network.

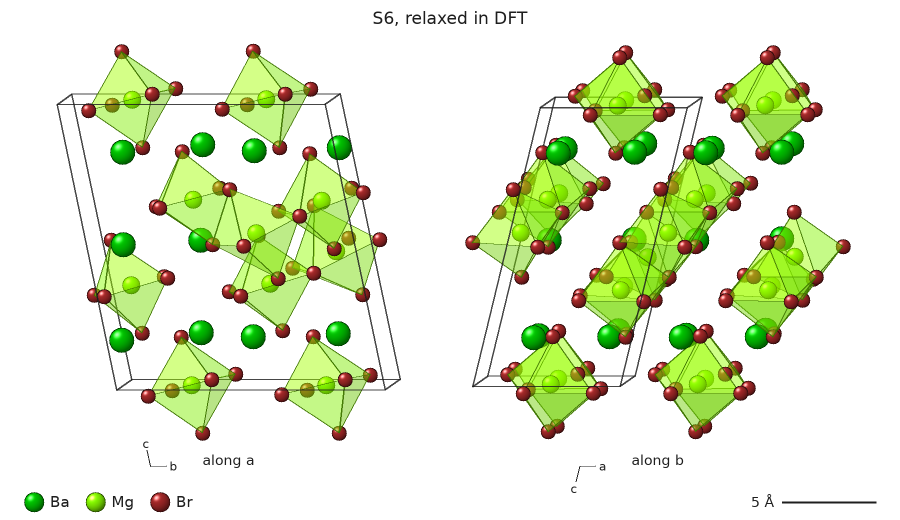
S6, relaxed in DFT, seen along a (left) and along b (right), with its conventional cell outlined. Polyhedra are drawn round Mg, and the bonds of Ba are left out.

Volume 31.31 Å³/atom. Energy +2.6 meV/atom above DFT's lowest, where the learned potential had +3.3 above its own lowest of these.
On the final k-mesh, 3×2×2, the largest force is 0.019 eV/Å.
The gap is 4.97 eV, and direct.
The valence top lies at k = (0.000, 0.000, 0.000) in the calculated cell's axes, and is 99% Br p. Its inverse masses along x, y and z are 0.48, 0.16 and 1.25 per electron mass.
The conduction bottom lies at k = (0.000, 0.000, 0.000) in the calculated cell's axes, and is 51% Br s, 26% Mg s, 9% Br p, 7% Ba s and 4% Ba d. Its inverse masses along x, y and z are 2.71, 2.95 and 2.80 per electron mass.
The relaxation and the bands in r²SCAN+rVV10 took 6306 s on 16 CPU cores (Intel(R) Xeon(R) Processor @ 2.80GHz).
In our DFT code, on that code's own k-mesh, r²SCAN without rVV10 gives a gap of 5.07 eV and the hybrid with 30.6% exact exchange 6.99 eV. That share is 1/ε∞, with ε∞ = 3.27 from r²SCAN's linear response for S1, since this one's own ε∞ wasn't calculated. Adding the shift gives 6.89 eV.
The density of states per eV and atom, smeared by 0.1 eV, against the energy in eV from the valence top. An orbital's share counts only what lies in the atoms' spheres. Energies with no states are left out. Columns: total, Br p, Ba d.
-3.6: 0.02 0.01 0.00
-3.4: 0.32 0.13 0.00
-3.2: 0.64 0.26 0.00
-3.0: 0.46 0.19 0.00
-2.8: 0.33 0.15 0.00
-2.6: 0.75 0.35 0.00
-2.4: 1.16 0.55 0.00
-2.2: 1.25 0.60 0.00
-2.0: 1.20 0.60 0.00
-1.8: 1.10 0.56 0.00
-1.6: 1.16 0.61 0.01
-1.4: 1.34 0.73 0.01
-1.2: 1.54 0.86 0.01
-1.0: 1.68 0.97 0.01
-0.8: 1.89 1.12 0.01
-0.6: 1.75 1.07 0.01
-0.4: 1.60 1.00 0.00
-0.2: 1.36 0.87 0.00
0.0: 0.45 0.29 0.00
0.2: 0.01 0.01 0.00
5.0: 0.02 0.00 0.00
5.2: 0.26 0.01 0.04
5.4: 0.52 0.02 0.08
5.6: 0.67 0.03 0.11
5.8: 1.08 0.04 0.18
6.0: 1.04 0.04 0.19
6.2: 1.09 0.05 0.20
6.4: 1.14 0.06 0.21
6.6: 1.06 0.07 0.19
6.8: 1.00 0.08 0.18
7.0: 1.11 0.09 0.21

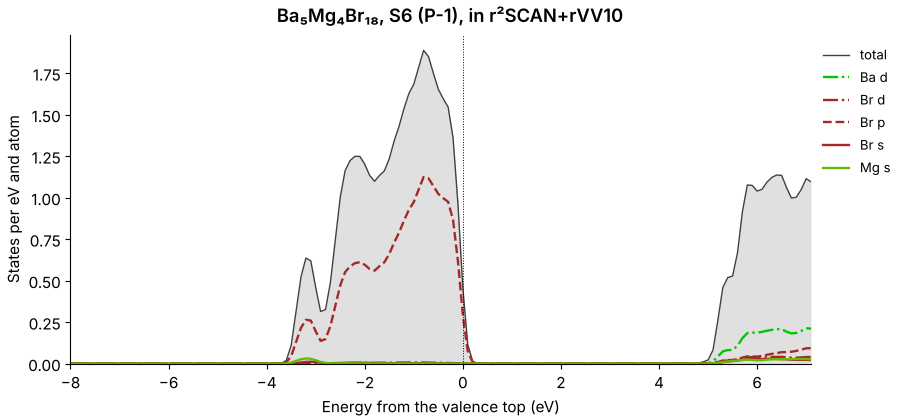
Density of states of S6, smeared by 0.1 eV. The gap on the k-mesh is 4.97 eV. The valence top has most weight on Br p, and the conduction bottom on Br s. No bands along a path were calculated for this cell of 54 atoms.

S7, an ordered state, has 54 atoms in the cell that was calculated.
Its relaxation, from the learned potential's structure, with the volume in Å³/atom, the pressure in GPa, the largest force in eV/Å and the energy in meV/atom above the last step's:
32.091 +0.49 0.102 +0.78
32.737 +0.06 0.091 +0.60
32.469 +0.02 0.005 0.00
Relaxed:
P-1; a 6.848, b 8.453, c 30.318, α 90.8, β 90.6, γ 92.3
Ba 2i 0.801 0.807 0.837
Ba 2i 0.215 0.291 0.843
Ba 2i 0.333 0.409 0.318
Ba 2i 0.731 0.927 0.331
Ba 2i 0.233 0.645 0.560
Mg 2i 0.254 0.803 0.243
Mg 2i 0.728 0.285 0.076
Mg 2i 0.240 0.427 0.024
Mg 2i 0.736 0.910 0.521
Br 2i 0.385 0.168 0.053
Br 2i 0.668 0.172 0.842
Br 2i 0.896 0.290 0.997
Br 2i 0.585 0.656 0.257
Br 2i 0.416 0.417 0.946
Br 2i 0.121 0.984 0.904
Br 2i 0.935 0.527 0.900
Br 2i 0.938 0.972 0.229
Br 2i 0.434 0.097 0.259
Br 2i 0.088 0.509 0.226
Br 2i 0.640 0.337 0.159
Br 2i 0.788 0.607 0.526
Br 2i 0.163 0.774 0.327
Br 2i 0.410 0.818 0.476
Br 2i 0.925 0.982 0.443
Br 2i 0.603 0.622 0.384
Br 2i 0.421 0.133 0.394
Br 2i 0.106 0.712 0.662
Ba has 7 to 9 Br at 3.09–3.84 Å; Mg has 6 Br at 2.55–2.84 Å.
By those neighbours, the Ba polyhedra share corners, edges and faces with one another and form sheets; the Mg polyhedra share edges with one another and form isolated groups and chains. All the bonds between cations and anions together form a three-dimensional network.

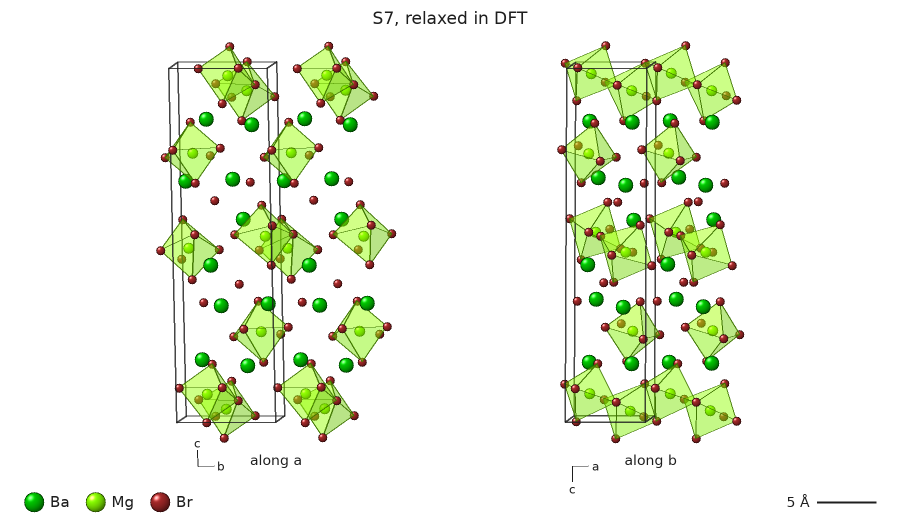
S7, relaxed in DFT, seen along a (left) and along b (right), with its conventional cell outlined. Polyhedra are drawn round Mg, and the bonds of Ba are left out.

Volume 32.47 Å³/atom. Energy +4.8 meV/atom above DFT's lowest, where the learned potential had +3.6 above its own lowest of these.
On the final k-mesh, 4×3×1, the largest force is 0.010 eV/Å.
The gap is 4.82 eV, and the smallest direct one 4.84 eV.
The valence top lies at k = (0.000, 0.333, 0.000) in the calculated cell's axes, and is 98% Br p. Its inverse masses along x, y and z are 0.07, 0.06 and 0.01 per electron mass.
The conduction bottom lies at k = (0.000, 0.000, 0.000) in the calculated cell's axes, and is 50% Br s, 24% Mg s, 8% Ba d, 7% Br p and 7% Ba s. Its inverse masses along x, y and z are 2.53, 2.78 and 2.47 per electron mass.
The relaxation and the bands in r²SCAN+rVV10 took 5874 s on 16 CPU cores (AMD EPYC).
In our DFT code, on that code's own k-mesh, r²SCAN without rVV10 gives a gap of 4.93 eV and the hybrid with 30.6% exact exchange 6.87 eV. That share is 1/ε∞, with ε∞ = 3.27 from r²SCAN's linear response for S1, since this one's own ε∞ wasn't calculated. Adding the shift gives 6.76 eV.
The density of states per eV and atom, smeared by 0.1 eV, against the energy in eV from the valence top. An orbital's share counts only what lies in the atoms' spheres. Energies with no states are left out. Columns: total, Br p, Ba d.
-3.8: 0.01 0.01 0.00
-3.6: 0.28 0.12 0.00
-3.4: 0.44 0.18 0.00
-3.2: 0.64 0.27 0.00
-3.0: 0.35 0.16 0.00
-2.8: 0.45 0.21 0.00
-2.6: 0.76 0.36 0.00
-2.4: 0.94 0.45 0.00
-2.2: 1.11 0.55 0.00
-2.0: 1.00 0.50 0.00
-1.8: 1.15 0.59 0.01
-1.6: 1.41 0.75 0.01
-1.4: 1.52 0.83 0.01
-1.2: 1.74 0.99 0.01
-1.0: 2.02 1.18 0.01
-0.8: 2.15 1.29 0.01
-0.6: 1.77 1.09 0.01
-0.4: 1.23 0.77 0.00
-0.2: 0.69 0.44 0.00
0.0: 0.29 0.18 0.00
0.2: 0.02 0.01 0.00
4.8: 0.01 0.00 0.00
5.0: 0.03 0.00 0.00
5.2: 0.25 0.01 0.03
5.4: 0.66 0.03 0.10
5.6: 0.85 0.04 0.14
5.8: 0.94 0.04 0.15
6.0: 1.06 0.05 0.18
6.2: 1.00 0.05 0.17
6.4: 0.98 0.06 0.17
6.6: 1.09 0.07 0.19
6.8: 1.00 0.07 0.19
7.0: 1.01 0.08 0.19
7.2: 0.98 0.08 0.18

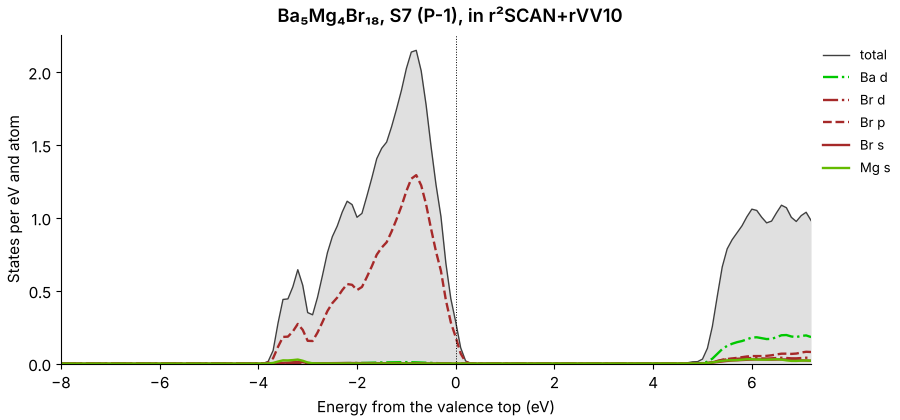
Density of states of S7, smeared by 0.1 eV. The gap on the k-mesh is 4.82 eV. The valence top has most weight on Br p, and the conduction bottom on Br s. No bands along a path were calculated for this cell of 54 atoms.

S8, an ordered state, has 54 atoms in the cell that was calculated.
Its relaxation, from the learned potential's structure, with the volume in Å³/atom, the pressure in GPa, the largest force in eV/Å and the energy in meV/atom above the last step's:
31.295 +0.51 0.092 +0.77
31.925 +0.09 0.088 +0.65
31.616 +0.05 0.013 0.00
Relaxed:
P1; a 7.040, b 8.059, c 30.113, α 91.8, β 91.2, γ 90.3
Ba 0.007 0.031 0.028
Ba 0.587 0.532 0.038
Ba 0.959 0.175 0.363
Ba 0.530 0.680 0.367
Ba 0.981 0.954 0.196
Ba 0.460 0.496 0.529
Ba 0.032 0.012 0.538
Ba 0.507 0.711 0.865
Ba 0.075 0.211 0.862
Ba 0.499 0.644 0.692
Mg 0.490 0.083 0.447
Mg 0.985 0.558 0.276
Mg 0.484 0.430 0.217
Mg 0.533 0.135 0.114
Mg 0.037 0.612 0.946
Mg 0.536 0.110 0.775
Mg 0.016 0.945 0.719
Mg 0.988 0.598 0.615
Br 0.308 0.699 0.250
Br 0.130 0.635 0.030
Br 0.814 0.574 0.200
Br 0.176 0.261 0.462
Br 0.359 0.428 0.136
Br 0.738 0.849 0.102
Br 0.853 0.295 0.102
Br 0.833 0.861 0.297
Br 0.808 0.913 0.432
Br 0.250 0.934 0.118
Br 0.316 0.793 0.462
Br 0.399 0.058 0.361
Br 0.663 0.378 0.431
Br 0.575 0.117 0.203
Br 0.091 0.557 0.360
Br 0.453 0.152 0.028
Br 0.662 0.391 0.299
Br 0.149 0.268 0.259
Br 0.867 0.224 0.749
Br 0.580 0.106 0.532
Br 0.356 0.053 0.697
Br 0.721 0.789 0.963
Br 0.828 0.908 0.641
Br 0.183 0.324 0.600
Br 0.307 0.776 0.599
Br 0.386 0.407 0.788
Br 0.352 0.441 0.930
Br 0.693 0.412 0.624
Br 0.863 0.323 0.961
Br 0.945 0.588 0.861
Br 0.203 0.911 0.930
Br 0.059 0.613 0.703
Br 0.621 0.108 0.861
Br 0.897 0.631 0.531
Br 0.219 0.912 0.798
Br 0.721 0.817 0.771
Ba has 7 or 8 Br at 3.06–3.81 Å; Mg has 6 Br at 2.57–3.00 Å.
By those neighbours, the Ba polyhedra share corners and edges with one another and form a three-dimensional network; the Mg polyhedra share edges with one another and form isolated groups and chains. All the bonds between cations and anions together form a three-dimensional network.

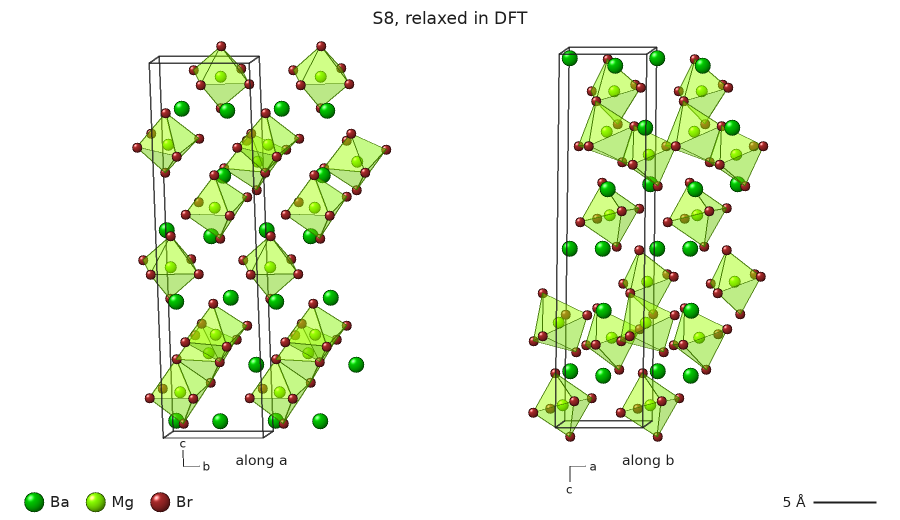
S8, relaxed in DFT, seen along a (left) and along b (right), with its conventional cell outlined. Polyhedra are drawn round Mg, and the bonds of Ba are left out.

Volume 31.62 Å³/atom. Energy +3.9 meV/atom above DFT's lowest, where the learned potential had +4.3 above its own lowest of these.
On the final k-mesh, 4×3×1, the largest force is 0.019 eV/Å.
The gap is 4.76 eV, and direct.
The valence top lies at k = (0.000, 0.000, 0.000) in the calculated cell's axes, and is 98% Br p. Its inverse masses along x, y and z are 1.57, 0.12 and 0.00 per electron mass.
The conduction bottom lies at k = (0.000, 0.000, 0.000) in the calculated cell's axes, and is 51% Br s, 26% Mg s, 9% Br p, 7% Ba s and 4% Ba d. Its inverse masses along x, y and z are 2.87, 2.78 and 2.52 per electron mass.
The relaxation and the bands in r²SCAN+rVV10 took 6638 s on 16 CPU cores (AMD EPYC).
In our DFT code, on that code's own k-mesh, r²SCAN without rVV10 gives a gap of 4.86 eV and the hybrid with 30.6% exact exchange 6.77 eV. That share is 1/ε∞, with ε∞ = 3.27 from r²SCAN's linear response for S1, since this one's own ε∞ wasn't calculated. Adding the shift gives 6.67 eV.
The density of states per eV and atom, smeared by 0.1 eV, against the energy in eV from the valence top. An orbital's share counts only what lies in the atoms' spheres. Energies with no states are left out. Columns: total, Br p, Ba d.
-3.8: 0.09 0.04 0.00
-3.6: 0.34 0.14 0.00
-3.4: 0.46 0.19 0.00
-3.2: 0.45 0.19 0.00
-3.0: 0.42 0.19 0.00
-2.8: 0.70 0.33 0.00
-2.6: 0.99 0.47 0.00
-2.4: 1.20 0.58 0.00
-2.2: 1.21 0.60 0.00
-2.0: 1.13 0.57 0.00
-1.8: 1.15 0.60 0.01
-1.6: 1.34 0.73 0.01
-1.4: 1.58 0.88 0.01
-1.2: 1.71 0.99 0.01
-1.0: 1.83 1.09 0.01
-0.8: 1.79 1.09 0.01
-0.6: 1.58 0.98 0.00
-0.4: 1.27 0.80 0.00
-0.2: 0.61 0.39 0.00
0.0: 0.13 0.08 0.00
4.8: 0.02 0.00 0.00
5.0: 0.15 0.01 0.02
5.2: 0.42 0.02 0.06
5.4: 0.77 0.03 0.13
5.6: 1.00 0.04 0.18
5.8: 1.11 0.05 0.20
6.0: 1.04 0.05 0.18
6.2: 1.05 0.06 0.19
6.4: 1.06 0.07 0.19
6.6: 1.03 0.07 0.19
6.8: 1.05 0.08 0.20
7.0: 0.98 0.08 0.18

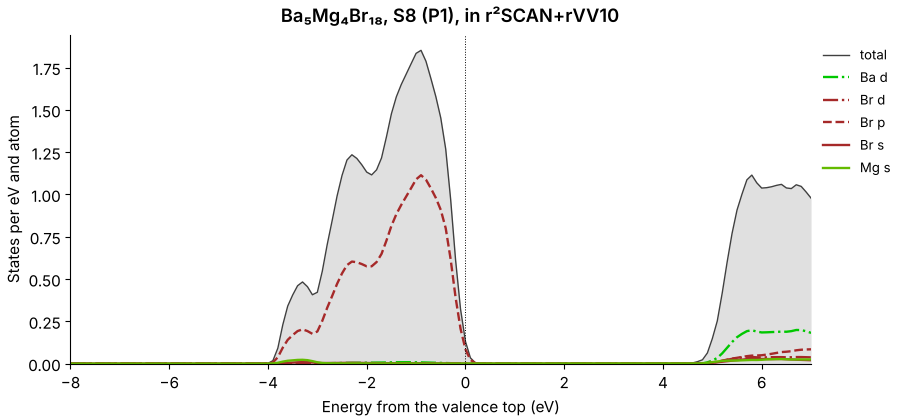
Density of states of S8, smeared by 0.1 eV. The gap on the k-mesh is 4.76 eV. The valence top has most weight on Br p, and the conduction bottom on Br s. No bands along a path were calculated for this cell of 54 atoms.
